# Field gradients at the nuclei: LuGa2W3, polymorph S1

LuGa2W3 is treated as an alloy, with no charges.

A nucleus with a spin above 1/2 isn't spherical, so its energy depends on its direction in the gradient of the electric field at its site. That gradient is a traceless tensor, zero at a cubic site, and comes mostly from the atom's own p and d electrons close to the nucleus. It is therefore a sensitive mark of how a site is bonded. Its principal values are ordered so that |Vxx| ≤ |Vyy| ≤ |Vzz|, and it is described by Vzz and the asymmetry η = |Vxx − Vyy|/|Vzz|. The sign of Vzz means little where η is near 1.

VASP finds the tensor from the all-electron density that the PAW method rebuilds inside each atom. The structures are held as they were relaxed in r²SCAN+rVV10, and the dispersion term, which hardly touches the density, is left out here. Each run is made in r²SCAN and again in LAK, a meta-GGA of another design, and the difference is the error bar. Each functional has its own zero of total energy, so the two energies can't be compared. The bar shows how far a value hangs on the functional, and leaves out the error of the structure, vibrations and spin–orbit coupling. Like atoms' values are averaged. A gradient under 0.005×10²¹ V/m² is within the numerical noise, and gets no η or coupling.

The coupling C_Q = eQVzz/h sets the levels of H = h C_Q [3Iz² − I(I + 1) + η(Ix² − Iy²)]/(4I(2I − 1)), whose transitions in no magnetic field are the lines of quadrupole resonance. Nuclear constants, which are inputs: ⁶⁹Ga, spin 3/2, Q = 171 mb; ¹⁷⁵Lu, spin 7/2, Q = 3490 mb. The usual NMR nuclei of W have no quadrupole moment, so their gradients split no NMR line.

Polymorph S1 has the space group P21/m and 24 atoms in its cell. Taken as metals: LuGa2W3, LuGa2, W.

For reference, LuGa2 and W are relaxed in the same way and put through the same calculation. They made up the lowest mixture of competing phases at 0 K in the learned potential of the structure search. DFT may favour another mixture, so a sample that split could hold other phases, with other spectra.

## LuGa2W3, polymorph S1

Within 0.02 Å its space group is P21/m, and its cell of 24 atoms has these vectors in Å, which fix x, y and z: a₁ = (0.0000, -4.4079, 0.0000); a₂ = (-6.5682, 0.0000, 0.0018); a₃ = (1.6436, 0.0000, -14.1686). Each atom's number in VASP's tables for this cell (a supercell has its own), its site and its fractional coordinates are:

```
  1 Ga1   0.25000 0.55633 0.21244
  2 Ga2   0.75000 0.53506 0.96224
  3 Ga1   0.75000 0.44367 0.78757
  4 Ga2   0.25000 0.46494 0.03776
  5 Ga3   0.25000 0.04967 0.21244
  6 Ga4   0.75000 0.94602 0.96234
  7 Ga3   0.75000 0.95033 0.78756
  8 Ga4   0.25000 0.05398 0.03766
  9 Lu1   0.75000 0.78725 0.14871
 10 Lu2   0.25000 0.71284 0.85070
 11 Lu2   0.75000 0.28716 0.14930
 12 Lu1   0.25000 0.21275 0.85129
 13 W1    0.25000 0.62499 0.50147
 14 W2    0.25000 0.33767 0.35024
 15 W2    0.75000 0.66233 0.64976
 16 W1    0.75000 0.37501 0.49853
 17 W3    0.75000 0.58496 0.33921
 18 W3    0.25000 0.41504 0.66079
 19 W4    0.25000 0.12580 0.50152
 20 W5    0.25000 0.83770 0.35094
 21 W5    0.75000 0.16230 0.64906
 22 W4    0.75000 0.87420 0.49848
 23 W6    0.75000 0.08460 0.33920
 24 W6    0.25000 0.91540 0.66080
```

| Site | Atoms in the cell | Neighbours (within 1.2 times either atom's nearest, as they are or scaled by covalent radii, with no atom but hydrogen between; a cation among anions lists only those) |
| --- | --- | --- |
| Ga1 | 2 | 1 Ga at 2.49 Å; 4 W at 2.54–2.84 Å; 4 Lu at 2.88–2.90 Å |
| Ga2 | 2 | 4 Ga at 2.49–2.70 Å; 6 Lu at 2.97–3.33 Å |
| Ga3 | 2 | 1 Ga at 2.50 Å; 4 W at 2.54–2.84 Å; 4 Lu at 2.88–2.90 Å |
| Ga4 | 2 | 4 Ga at 2.50–2.70 Å; 6 Lu at 2.97–3.33 Å |
| Lu1 | 2 | 6 Ga at 2.88–2.97 Å; 2 W at 3.16 Å; 2 Lu at 3.28 Å; 4 Ga at 3.33 Å; 2 W at 3.61 Å |
| Lu2 | 2 | 10 Ga at 2.90–3.28 Å; 2 W at 3.15 Å; 2 Lu at 3.28 Å; 2 W at 3.60 Å |
| W1 | 2 | 12 W at 2.69–3.18 Å |
| W2 | 2 | 2 Ga at 2.56 Å; 8 W at 2.70–3.04 Å; 2 Lu at 3.60 Å |
| W3 | 2 | 6 W at 2.75–2.79 Å; 2 Ga at 2.84 Å; 2 Lu at 3.15–3.16 Å; 4 W at 3.18–3.29 Å |
| W4 | 2 | 12 W at 2.69–3.19 Å |
| W5 | 2 | 2 Ga at 2.54 Å; 8 W at 2.69–3.04 Å; 2 Lu at 3.61 Å |
| W6 | 2 | 6 W at 2.75–2.79 Å; 2 Ga at 2.84 Å; 2 Lu at 3.15 Å; 4 W at 3.19–3.29 Å |

The main run is in r²SCAN, on a 9×7×3 mesh of k-points. Its settings, its last cycles and its gradients are:

```
ENCUT = 600
LASPH = True
EDIFF = 4.8e-06
ISMEAR = 0
SIGMA = 0.1
METAGGA = R2SCAN
LEFG = True

       N       E                     dE             d eps       ncg     rms          rms(c)
DAV:  62    -0.891231091234E+03    0.12667E-03   -0.13456E-03 31224   0.134E-01    0.221E-01
DAV:  63    -0.891231125906E+03   -0.34672E-04   -0.19709E-04 27120   0.614E-02    0.175E-01
DAV:  64    -0.891231130128E+03   -0.42218E-05   -0.32009E-05 20744   0.600E-02
   1 F= -.89123113E+03 E0= -.89122062E+03  d E =-.210226E-01

Electric field gradients (V/A^2)
---------------------------------------------------------------------
 ion       V_xx      V_yy      V_zz      V_xy      V_xz      V_yz
---------------------------------------------------------------------
   1      25.183   -17.076    -8.107    -0.000    -3.469    -0.000
   2      36.006    -5.417   -30.590    -0.000     2.013     0.000
   3      25.183   -17.076    -8.107    -0.000    -3.469    -0.000
   4      36.006    -5.417   -30.590    -0.000     2.013    -0.000
   5      25.872   -17.628    -8.244     0.000     3.430     0.000
   6      36.772    -6.075   -30.697     0.000    -2.010    -0.000
   7      25.872   -17.628    -8.244     0.000     3.430     0.000
   8      36.772    -6.075   -30.697     0.000    -2.010    -0.000
   9     -83.188   102.315   -19.127    -0.000    -0.187    -0.000
  10     -94.798    61.979    32.819    -0.000    -0.036    -0.000
  11     -94.798    61.979    32.819    -0.000    -0.036    -0.000
  12     -83.188   102.315   -19.127    -0.000    -0.187    -0.000
  13      78.106   -13.988   -64.118     0.000     3.461     0.000
  14      87.205  -132.759    45.555     0.000     0.536     0.000
  15      87.205  -132.759    45.555     0.000     0.536     0.000
  16      78.106   -13.988   -64.118     0.000     3.461     0.000
  17     -63.126   -91.871   154.997    -0.000    -0.441    -0.000
  18     -63.126   -91.871   154.997    -0.000    -0.441     0.000
  19      80.337   -12.198   -68.138     0.000    -3.751     0.000
  20      82.984  -131.658    48.674     0.000     0.183     0.000
  21      82.984  -131.658    48.674     0.000     0.183     0.000
  22      80.337   -12.198   -68.138     0.000    -3.751     0.000
  23     -62.958   -93.489   156.447     0.000     1.064     0.000
  24     -62.958   -93.489   156.447     0.000     1.064     0.000
```

For an error bar it is repeated in LAK, on a 9×7×3 mesh of k-points. Its settings, its last cycles and its gradients are:

```
ENCUT = 600
LASPH = True
EDIFF = 4.8e-06
ISMEAR = 0
SIGMA = 0.1
METAGGA = LAK
LEFG = True

       N       E                     dE             d eps       ncg     rms          rms(c)
DAV:  69     0.855504466261E+03    0.30975E-04   -0.45633E-05 24280   0.332E-02    0.105E-01
DAV:  70     0.855504398347E+03   -0.67915E-04   -0.19728E-05 20496   0.366E-02    0.114E-01
DAV:  71     0.855504399220E+03    0.87365E-06   -0.36895E-06 14656   0.562E-02
   1 F= 0.85550440E+03 E0= 0.85551453E+03  d E =-.202554E-01

Electric field gradients (V/A^2)
---------------------------------------------------------------------
 ion       V_xx      V_yy      V_zz      V_xy      V_xz      V_yz
---------------------------------------------------------------------
   1      24.967   -15.533    -9.434     0.000    -3.597    -0.000
   2      36.447    -5.555   -30.893     0.000     1.733     0.000
   3      24.967   -15.533    -9.434    -0.000    -3.597    -0.000
   4      36.447    -5.555   -30.893     0.000     1.733     0.000
   5      25.657   -16.138    -9.519    -0.000     3.544     0.000
   6      37.196    -6.232   -30.964    -0.000    -1.636     0.000
   7      25.657   -16.138    -9.519     0.000     3.544    -0.000
   8      37.196    -6.232   -30.964    -0.000    -1.636     0.000
   9     -99.529   121.935   -22.406     0.000    -0.116     0.000
  10    -111.440    71.705    39.735    -0.000     0.035    -0.000
  11    -111.440    71.705    39.735    -0.000     0.035     0.000
  12     -99.529   121.935   -22.406    -0.000    -0.116    -0.000
  13      81.419   -15.654   -65.766    -0.000     3.521    -0.000
  14      85.644  -141.006    55.362    -0.000     0.558    -0.000
  15      85.644  -141.006    55.362    -0.000     0.558    -0.000
  16      81.419   -15.654   -65.766    -0.000     3.521    -0.000
  17     -56.430  -110.732   167.162    -0.000    -0.100    -0.000
  18     -56.430  -110.732   167.162    -0.000    -0.100     0.000
  19      83.410   -12.951   -70.459    -0.000    -3.908     0.000
  20      79.532  -139.137    59.605    -0.000     0.237    -0.000
  21      79.532  -139.137    59.605    -0.000     0.237    -0.000
  22      83.410   -12.951   -70.459    -0.000    -3.908    -0.000
  23     -56.387  -112.204   168.591    -0.000     0.940    -0.000
  24     -56.387  -112.204   168.591    -0.000     0.940     0.000
```

At Lu1, atom 9 of the table, the tensor's principal values are -19.13, -83.19 and 102.32 V/Å². As 1 V/Å² is 10²⁰ V/m², Vzz = 10.232×10²¹ V/m², and η = |-1.913 − (-8.319)|/10.232 = 0.63. Its coupling is C_Q = eQVzz/h = 0.02418 × (3490) × (10.232) = 863.414 MHz.

| Site | Atoms | Vzz (10²¹ V/m²) | η |
| --- | --- | --- | --- |
| Ga1 | 2 | +2.554 ± 0.020 | 0.34 ± 0.11 |
| Ga2 | 2 | +3.607 ± 0.042 | 0.70 ± <0.01 |
| Ga3 | 2 | +2.621 ± 0.020 | 0.34 ± 0.10 |
| Ga4 | 2 | +3.683 ± 0.040 | 0.67 ± <0.01 |
| Lu1 | 2 | +10.232 ± 1.962 | 0.63 ± 0.01 |
| Lu2 | 2 | -9.480 ± 1.664 | 0.31 ± 0.02 |
| W1 | 2 | +7.819 ± 0.331 | 0.64 ± 0.03 |
| W2 | 2 | -13.276 ± 0.825 | 0.31 ± 0.10 |
| W3 | 2 | +15.500 ± 1.216 | 0.19 ± 0.14 |
| W4 | 2 | +8.043 ± 0.308 | 0.70 ± 0.01 |
| W5 | 2 | -13.166 ± 0.748 | 0.26 ± 0.12 |
| W6 | 2 | +15.645 ± 1.214 | 0.20 ± 0.14 |

| Site | Nucleus | C_Q (MHz) | Lines with no applied or hyperfine field (MHz) |
| --- | --- | --- | --- |
| Ga1 | ⁶⁹Ga | +10.56 ± 0.08 | 5.38 |
| Ga2 | ⁶⁹Ga | +14.91 ± 0.18 | 8.04 |
| Ga3 | ⁶⁹Ga | +10.84 ± 0.08 | 5.53 |
| Ga4 | ⁶⁹Ga | +15.23 ± 0.17 | 8.16 |
| Lu1 | ¹⁷⁵Lu | +863.4 ± 165.6 | 118.0, 112.4, 177.4 |
| Lu2 | ¹⁷⁵Lu | -800.0 ± 140.4 | 74.0, 109.6, 169.8 |

## LuGa2, a competing phase

Within 0.02 Å its space group is Imma, and its cell of 6 atoms has these vectors in Å, which fix x, y and z: a₁ = (4.1689, 0.0000, 0.0000); a₂ = (-2.0844, 3.3909, 3.9805); a₃ = (2.0844, -3.3909, 3.9805). Each atom's number in VASP's tables for this cell (a supercell has its own), its site and its fractional coordinates are:

```
  1 Ga1   0.45038 0.28971 0.38895
  2 Ga1   0.54962 0.71029 0.61105
  3 Ga1   0.95038 0.11105 0.21028
  4 Ga1   0.04962 0.88895 0.78972
  5 Lu1   0.25000 0.69168 0.19168
  6 Lu1   0.75000 0.30832 0.80832
```

| Site | Atoms in the cell | Neighbours (within 1.2 times either atom's nearest, as they are or scaled by covalent radii, with no atom but hydrogen between; a cation among anions lists only those) |
| --- | --- | --- |
| Ga1 | 4 | 4 Ga at 2.52–2.72 Å; 5 Lu at 3.02–3.04 Å; 1 Lu at 3.45 Å |
| Lu1 | 2 | 10 Ga at 3.02–3.04 Å; 2 Ga at 3.45 Å; 4 Lu at 3.52–3.70 Å; 2 Lu at 4.17 Å |

The main run is in r²SCAN, on a 12×8×8 mesh of k-points. Its settings, its last cycles and its gradients are:

```
ENCUT = 600
LASPH = True
EDIFF = 1.2e-06
ISMEAR = 0
SIGMA = 0.1
METAGGA = R2SCAN
LEFG = True

       N       E                     dE             d eps       ncg     rms          rms(c)
DAV:  13    -0.125750717798E+03    0.12867E-05   -0.27042E-07 15864   0.469E-03    0.436E-03
DAV:  14    -0.125750716259E+03    0.15386E-05   -0.15920E-07 13886   0.319E-03    0.934E-04
DAV:  15    -0.125750715868E+03    0.39080E-06   -0.12233E-07 13168   0.282E-03
   1 F= -.12575072E+03 E0= -.12574422E+03  d E =-.129881E-01

Electric field gradients (V/A^2)
---------------------------------------------------------------------
 ion       V_xx      V_yy      V_zz      V_xy      V_xz      V_yz
---------------------------------------------------------------------
   1     -22.964     3.080    19.884    -0.001    -0.001    30.812
   2     -22.964     3.080    19.884    -0.001    -0.001    30.812
   3     -22.964     3.080    19.884    -0.001    -0.000   -30.810
   4     -22.964     3.080    19.884    -0.001    -0.000   -30.810
   5      19.229   -29.115     9.886     0.000    -0.000     0.000
   6      19.229   -29.115     9.886     0.000    -0.000     0.000
```

For an error bar it is repeated in LAK, on a 12×8×8 mesh of k-points. Its settings, its last cycles and its gradients are:

```
ENCUT = 600
LASPH = True
EDIFF = 1.2e-06
ISMEAR = 0
SIGMA = 0.1
METAGGA = LAK
LEFG = True

       N       E                     dE             d eps       ncg     rms          rms(c)
DAV:  17     0.159183424365E+03   -0.38564E-05   -0.50016E-08 12828   0.173E-03    0.182E-04
DAV:  18     0.159183428587E+03    0.42223E-05   -0.40774E-08 12742   0.132E-03    0.146E-04
DAV:  19     0.159183428485E+03   -0.10241E-06   -0.34231E-08 12674   0.134E-03
   1 F= 0.15918343E+03 E0= 0.15918989E+03  d E =-.129225E-01

Electric field gradients (V/A^2)
---------------------------------------------------------------------
 ion       V_xx      V_yy      V_zz      V_xy      V_xz      V_yz
---------------------------------------------------------------------
   1     -22.593     4.658    17.935    -0.001    -0.001    30.410
   2     -22.593     4.658    17.935    -0.001    -0.001    30.410
   3     -22.593     4.658    17.935    -0.001    -0.000   -30.408
   4     -22.593     4.658    17.935    -0.001    -0.000   -30.408
   5      24.391   -38.737    14.345     0.000     0.000    -0.000
   6      24.391   -38.737    14.345     0.000     0.000    -0.000
```

At Lu1, atom 5 of the table, the tensor's principal values are 9.89, 19.23 and -29.11 V/Å². As 1 V/Å² is 10²⁰ V/m², Vzz = -2.911×10²¹ V/m², and η = |0.989 − (1.923)|/2.911 = 0.32. Its coupling is C_Q = eQVzz/h = 0.02418 × (3490) × (-2.911) = -245.695 MHz.

| Site | Atoms | Vzz (10²¹ V/m²) | η |
| --- | --- | --- | --- |
| Ga1 | 4 | +4.342 ± 0.100 | 0.06 ± 0.01 |
| Lu1 | 2 | -2.911 ± 0.962 | 0.32 ± 0.06 |

| Site | Nucleus | C_Q (MHz) | Lines with no applied or hyperfine field (MHz) |
| --- | --- | --- | --- |
| Ga1 | ⁶⁹Ga | +17.95 ± 0.41 | 8.98 |
| Lu1 | ¹⁷⁵Lu | -245.7 ± 81.2 | 23.1, 33.6, 52.1 |

## W, a competing phase

Within 0.02 Å its space group is Im-3m, and its cell of 1 atom has these vectors in Å, which fix x, y and z: a₁ = (-1.5802, 1.5802, 1.5802); a₂ = (1.5802, -1.5802, 1.5802); a₃ = (1.5802, 1.5802, -1.5802). Each atom's number in VASP's tables for this cell (a supercell has its own), its site and its fractional coordinates are:

```
  1 W1    0.00000 0.00000 0.00000
```

| Site | Atoms in the cell | Neighbours (within 1.2 times either atom's nearest, as they are or scaled by covalent radii, with no atom but hydrogen between; a cation among anions lists only those) |
| --- | --- | --- |
| W1 | 1 | 8 W at 2.74 Å; 6 W at 3.16 Å |

The main run is in r²SCAN, on a 18×18×18 mesh of k-points. Its settings, its last cycles and its gradients are:

```
ENCUT = 600
LASPH = True
EDIFF = 2e-07
ISMEAR = 0
SIGMA = 0.1
METAGGA = R2SCAN
LEFG = True

       N       E                     dE             d eps       ncg     rms          rms(c)
DAV:   6    -0.534778203687E+02    0.36790E-05   -0.11164E-06  5970   0.112E-02    0.498E-02
DAV:   7    -0.534778210139E+02   -0.64527E-06   -0.26984E-08  3168   0.175E-03    0.196E-03
DAV:   8    -0.534778209910E+02    0.22980E-07   -0.33387E-09  2922   0.613E-04
   1 F= -.53477821E+02 E0= -.53476046E+02  d E =-.354982E-02

Electric field gradients (V/A^2)
---------------------------------------------------------------------
 ion       V_xx      V_yy      V_zz      V_xy      V_xz      V_yz
---------------------------------------------------------------------
   1       0.000     0.000    -0.001     0.020     0.001     0.001
```

For an error bar it is repeated in LAK, on a 18×18×18 mesh of k-points. Its settings, its last cycles and its gradients are:

```
ENCUT = 600
LASPH = True
EDIFF = 2e-07
ISMEAR = 0
SIGMA = 0.1
METAGGA = LAK
LEFG = True

       N       E                     dE             d eps       ncg     rms          rms(c)
DAV:   7     0.445887022059E+02   -0.16603E-05   -0.13180E-06  6252   0.129E-02    0.165E-02
DAV:   8     0.445887019309E+02   -0.27500E-06   -0.25394E-07  4144   0.503E-03    0.100E-02
DAV:   9     0.445887019348E+02    0.38212E-08   -0.37392E-08  2892   0.217E-03
   1 F= 0.44588702E+02 E0= 0.44590304E+02  d E =-.320468E-02

Electric field gradients (V/A^2)
---------------------------------------------------------------------
 ion       V_xx      V_yy      V_zz      V_xy      V_xz      V_yz
---------------------------------------------------------------------
   1       0.000     0.000    -0.000     0.010     0.001     0.001
```

Every gradient is under 0.005×10²¹ V/m², which is the numerical noise.

| Site | Atoms | Vzz (10²¹ V/m²) | η |
| --- | --- | --- | --- |
| W1 | 1 | +0.002 ± 0.001 | none |

## Pictures

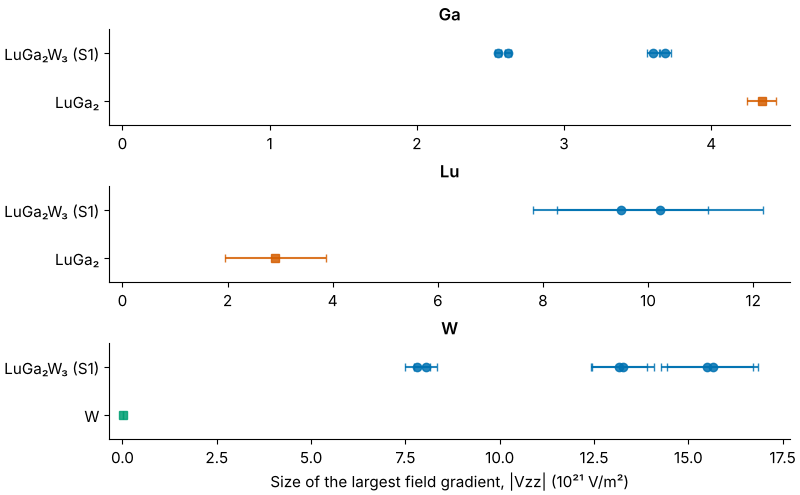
The size of the largest principal field gradient, |Vzz|, at each site of LuGa2W3 (S1), as circles, and of its competing phases, as squares, in VASP's r²SCAN. A bar is the change to LAK. Each element has its own scale.

## Wall times

Each is the whole time from the start to the converged result. Like runs can differ several times over from one machine to another.

```
VASP, r²SCAN, field gradients, LuGa2W3 (S1), 24 atoms, 600 eV, 9×7×3 k-points: 148.5 min on 16 virtual CPU cores (AMD EPYC)
VASP, LAK, field gradients, LuGa2W3 (S1), 24 atoms, 600 eV, 9×7×3 k-points: 141.7 min on 16 virtual CPU cores (AMD EPYC)
VASP, r²SCAN, field gradients, LuGa2, 6 atoms, 600 eV, 12×8×8 k-points: 6.1 min on 16 virtual CPU cores (AMD EPYC)
VASP, LAK, field gradients, LuGa2, 6 atoms, 600 eV, 12×8×8 k-points: 7.1 min on 16 virtual CPU cores (AMD EPYC)
VASP, r²SCAN, field gradients, W, 1 atoms, 600 eV, 18×18×18 k-points: 0.28 min on 16 virtual CPU cores (Intel(R) Xeon(R) Processor)
VASP, LAK, field gradients, W, 1 atoms, 600 eV, 18×18×18 k-points: 0.20 min on 16 virtual CPU cores (AMD EPYC)
```

## Warnings and later runs

These are from the report's output for this calculation, and apply here too.

Warning: VASP freezes the atoms' inner shells, so their response is missing from its field gradients, and from their ±. In tests with a second program, our DFT code, freezing them usually left the gradients too small at Ga, often by more than such a ±. Any quadrupole coupling, splitting or resonance there would share that error.

Further known sources of error: the PAW files or their frozen cores.
